# The orderings of V2CrGeF20 on framework F1

The nominal charges in V2CrGeF20 are V +5, Cr +6, Ge +4 and F -1. This lists ways in which its elements can be arranged on one framework, each relaxed, atoms and cell together. These energies come from a learned interatomic potential, not from DFT, and are for static structures at zero pressure.

Framework F1 was taken from state S1. In its cell of 48 atoms, V, Cr and Ge share sites, which gives 420 arrangements. With the shared sites taken as alike it has space group P1, and 1 symmetry operations map the cell on itself. Symmetry leaves 420 distinct ones, and all were relaxed. In 71 the atoms left the framework as they relaxed.

The mean cell, in Å and degrees: a 5.408, b 9.513, c 14.797, α 107.8, β 93.3, γ 105.0
Its other atoms, in fractional coordinates:
F 0.582 0.874 0.023
F 0.224 0.610 0.024
F 0.751 0.610 0.028
F 0.929 0.116 0.050
F 0.482 0.127 0.068
F 0.860 0.362 0.958
F 0.222 0.674 0.542
F 0.504 0.760 0.431
F 0.133 0.515 0.351
F 0.737 0.674 0.543
F 0.886 0.972 0.614
F 0.604 0.511 0.349
F 0.367 0.366 0.012
F 0.496 0.096 0.832
F 0.270 0.381 0.180
F 0.733 0.192 0.704
F 0.519 0.647 0.184
F 0.967 0.097 0.821
F 0.753 0.438 0.153
F 0.064 0.808 0.690
F 0.637 0.452 0.848
F 0.800 0.189 0.219
F 0.437 0.950 0.179
F 0.123 0.452 0.846
F 0.996 0.694 0.907
F 0.928 0.948 0.158
F 0.795 0.300 0.434
F 0.787 0.278 0.521
F 0.037 0.830 0.466
F 0.364 0.442 0.480
F 0.592 0.861 0.723
F 0.363 0.971 0.613
F 0.097 0.788 0.239
F 0.479 0.667 0.834
F 0.933 0.998 0.346
F 0.643 0.516 0.684
F 0.282 0.160 0.280
F 0.292 0.298 0.711
F 0.396 0.004 0.378
F 0.173 0.518 0.676
The shared sites:
1 0.688 0.048 0.751
2 0.484 0.464 0.123
3 0.052 0.825 0.578
4 0.699 0.040 0.108
5 0.397 0.491 0.748
6 0.180 0.979 0.284
7 0.411 0.578 0.427
8 0.940 0.537 0.940

Each line gives the elements on the shared sites in that order, the space group before relaxing if it isn't P1, the number of arrangements that symmetry makes the same as this one, the relaxed volume in Å³/atom, and the energy in meV per atom above the lowest state of V2CrGeF20 that the search found. These are the 100 lowest of the 420, in no order.

Ge Cr Cr V V V V Ge, ×1, 13.88, +3.4
V Ge Ge V V Cr Cr V, ×1, 14.47, +7.6
V Cr V V Cr V Ge Ge, ×1, 14.60, +9.1
V V Ge Cr Ge V Cr V, ×1, 14.59, +8.0
Cr Cr Ge V V V V Ge, ×1, 13.60, +0.5
V V Ge Cr Cr Ge V V, ×1, 14.20, +5.5, left the framework
V Cr Ge Cr V Ge V V, ×1, 14.25, +5.6, left the framework
Cr V Ge V Cr V V Ge, ×1, 13.61, +1.3
Cr V Cr V V V Ge Ge, ×1, 14.60, +9.7
Ge V Cr V Cr V V Ge, ×1, 13.96, +4.3
Cr V Ge Ge V V Cr V, ×1, 14.17, +5.0
V Cr Ge Ge V V V Cr, ×1, 14.14, +4.3
V Ge Ge Cr V Cr V V, ×1, 14.38, +9.3
V V Ge V Cr Ge Cr V, ×1, 14.30, +9.7
V Cr Ge V V Ge Cr V, ×1, 14.10, +3.0, left the framework
Cr V Ge V V Ge V Cr, ×1, 14.28, +10.1, left the framework
V V Ge Ge Cr V V Cr, ×1, 14.29, +6.7
Cr V Ge Ge V Cr V V, ×1, 14.28, +5.9
V Ge Ge Cr V V Cr V, ×1, 14.34, +6.7
V V Ge V Ge Cr Cr V, ×1, 14.67, +8.7
V V Ge Cr V V Cr Ge, ×1, 13.59, +0.5
Ge V V Cr V V Cr Ge, ×1, 13.88, +4.9
V Cr Ge Ge V V Cr V, ×1, 14.09, +3.3
V V Ge V Ge V Cr Cr, ×1, 14.59, +7.5
Cr V Ge Ge V V V Cr, ×1, 14.24, +5.3
Cr Cr Ge V Ge V V V, ×1, 14.66, +8.1
V V Ge Ge Cr Cr V V, ×1, 14.25, +6.3
V Ge Ge Cr V V V Cr, ×1, 14.26, +7.1
Ge V V Cr V Cr V Ge, ×1, 13.89, +5.6
V Cr Ge Ge V Cr V V, ×1, 14.23, +5.4
V V Ge V Ge Cr V Cr, ×1, 14.62, +9.0
V V Ge Ge Cr V Cr V, ×1, 14.21, +4.8
Cr V Ge V V Ge Cr V, ×1, 14.31, +9.9
V V Ge Cr V Cr V Ge, ×1, 13.59, +2.9
Cr V V V Cr V Ge Ge, ×1, 14.63, +9.2
V Ge Ge V V Cr V Cr, ×1, 14.34, +8.3
V V Ge Cr Ge V V Cr, ×1, 14.54, +8.0
Cr Ge Ge V Cr V V V, ×1, 14.37, +7.5
V V Cr V Cr V Ge Ge, ×1, 14.66, +7.9
V Cr Cr V V V Ge Ge, ×1, 14.53, +8.8
Ge Cr V V Cr V V Ge, ×1, 13.94, +3.8
V Ge Ge V V V Cr Cr, ×1, 14.33, +6.8
Ge V V V V Cr Cr Ge, ×1, 13.89, +5.2
Cr Cr V V V V Ge Ge, ×1, 14.54, +9.6
V V Ge V V Cr Cr Ge, ×1, 13.64, +1.4
V Cr Ge V Cr V V Ge, ×1, 13.60, +0.5
Cr V Ge Cr V Ge V V, ×1, 14.23, +4.8, left the framework
V Cr Ge V Ge Cr V V, ×1, 14.66, +9.2
V V Ge Ge V Cr V Cr, ×1, 14.40, +6.3
Cr V Ge Ge Cr V V V, ×1, 14.19, +5.2
V Cr V Cr V V Ge Ge, ×1, 14.58, +8.8
Ge Cr V V Ge Cr V V, ×1, 14.47, +10.3
V Cr Ge V Cr Ge V V, ×1, 14.06, +4.0, left the framework
Cr V Ge Cr V V V Ge, ×1, 13.59, +1.8
Ge Cr Cr Ge V V V V, ×1, 14.52, +10.3
V Cr Ge V Ge V Cr V, ×1, 14.63, +7.8
V V Ge Ge V V Cr Cr, ×1, 14.27, +5.1
V V V Cr Cr V Ge Ge, ×1, 14.49, +9.1
Ge V Cr Cr V V V Ge, ×1, 13.90, +4.6
Cr V Ge V Ge V V Cr, ×1, 14.60, +7.7
Cr Cr Ge Ge V V V V, ×1, 14.13, +3.8
V Ge Ge Cr Cr V V V, ×1, 14.32, +7.9
Cr Ge Ge V V V V Cr, ×1, 14.30, +7.1
V Ge Ge V Cr Cr V V, ×1, 14.41, +9.1
V V V V Cr Cr Ge Ge, ×1, 14.76, +9.2
Ge V Cr V V Cr V Ge, ×1, 13.89, +5.0
V V Ge Cr V Ge Cr V, ×1, 14.05, +10.2, left the framework
Cr V Ge V V Cr V Ge, ×1, 13.62, +2.6
Cr V Ge V V V Cr Ge, ×1, 13.62, +1.7
V Cr V V V Cr Ge Ge, ×1, 14.74, +9.7
V Ge Ge V Cr V Cr V, ×1, 14.43, +6.8
V Cr Ge Cr Ge V V V, ×1, 14.61, +8.3
Ge V Cr V V V Cr Ge, ×1, 13.89, +5.9
V V Ge V Cr V Cr Ge, ×1, 13.63, +0.5
V Cr Ge V V Cr V Ge, ×1, 13.62, +1.1
Ge Cr V V V Cr V Ge, ×1, 13.90, +3.7
Ge V V V Cr V Cr Ge, ×1, 13.96, +4.8
Cr Ge Ge V V V Cr V, ×1, 14.41, +6.9
Ge Cr V V V V Cr Ge, ×1, 13.90, +4.2
Ge V V V Cr Cr V Ge, ×1, 13.98, +4.8
V Ge Ge V Cr V V Cr, ×1, 14.32, +8.6
Cr V Ge Cr Ge V V V, ×1, 14.63, +8.6
V V Cr V V Cr Ge Ge, ×1, 14.69, +8.7
Cr Ge Ge V V Cr V V, ×1, 14.41, +8.5
V V Ge V Cr Cr V Ge, ×1, 13.65, +2.0
V Cr Ge V V V Cr Ge, ×1, 13.65, 0.0
V V Ge V V Ge Cr Cr, ×1, 14.33, +9.8
Cr Cr Ge V V Ge V V, ×1, 14.21, +4.3, left the framework
V V Ge Cr Cr V V Ge, ×1, 13.59, +1.1
V Cr Ge Ge Cr V V V, ×1, 14.10, +4.3
Ge V V Cr Cr V V Ge, ×1, 13.98, +4.5
V V Cr Cr V V Ge Ge, ×1, 14.43, +8.9
Cr V Ge V Ge Cr V V, ×1, 14.72, +9.3
Cr Ge Ge Cr V V V V, ×1, 14.31, +7.4
V V Ge Ge V Cr Cr V, ×1, 14.25, +5.1
Cr V Ge V Ge V Cr V, ×1, 14.66, +8.5
V Cr Ge V Ge V V Cr, ×1, 14.57, +8.4
Ge Cr V Cr V V V Ge, ×1, 13.88, +3.4
V Cr Ge Cr V V V Ge, ×1, 13.58, +0.1
Cr V Ge V Cr Ge V V, ×1, 14.30, +10.3, left the framework

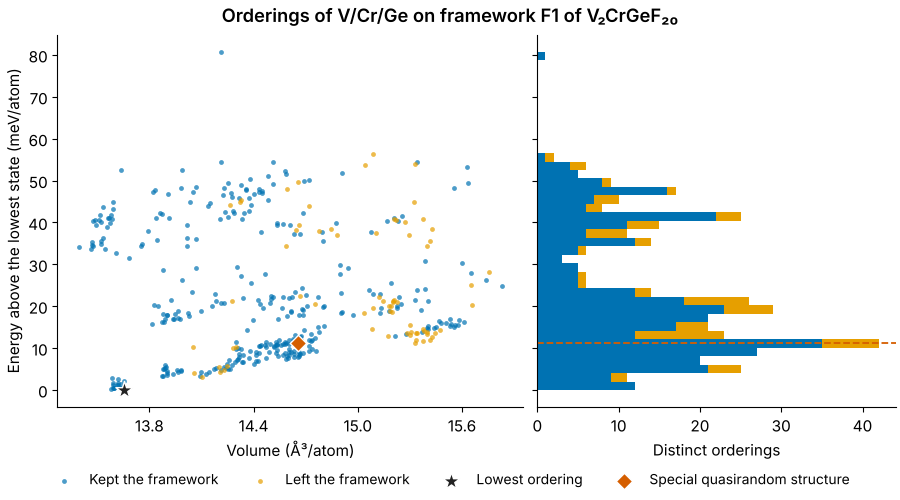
The 420 distinct orderings of V/Cr/Ge in the 48-atom cell of framework F1 lie from 0.0 to +80.8 meV/atom once relaxed. The special quasirandom structure lies at +11.2. The mean over all arrangements is +22.8. In 71 the atoms left the framework.
